# Bound pairs of defects: LiGaPdI4, polymorph S1

The nominal charges in LiGaPdI4 are Li +1, Ga +1, Pd +2 and I -1.

Defects of opposite charge attract, and two antisites that undo each other can sit side by side. So the cheapest neutral exchanges or pairs of vacancies were put in one cell and relaxed, the first on its chosen site and the second on the nearest site of its kind. A vacancy near its own interstitial wasn't tried. Such a pair may heal, but where it doesn't it can be much cheaper than the two apart. Such a cell is neutral, but its dipole still meets its images. That is taken away as for two point charges, of the size that the two have when apart, in the static permittivity, and half of it joins the error bar, taken at their nominal charges if those are larger.

The supercell of 56 atoms, the settings of VASP's r²SCAN+rVV10, the formation energy and the crystal's chemical potentials are those of the native point defects. There the perfect cell's energy was −1105.9636 eV, and HSE06's band edges gave E_v = 2.960 eV and a gap of 1.22 eV.

## The I vacancy with the Li vacancy

The two sites are 2.97 Å apart in the perfect crystal. VASP printed this energy after each step of the relaxation, in eV, and then these last iterations.

```
   1 F= -.10749996E+04 E0= -.10749996E+04  d E =-.109937E-21
   1 F= -.10753051E+04 E0= -.10753051E+04  d E =-.107531E+04
   2 F= -.10753834E+04 E0= -.10753834E+04  d E =-.107538E+04
   3 F= -.10754142E+04 E0= -.10754142E+04  d E =-.107541E+04
   4 F= -.10754330E+04 E0= -.10754330E+04  d E =-.107543E+04
   5 F= -.10754422E+04 E0= -.10754422E+04  d E =-.107544E+04
   6 F= -.10754482E+04 E0= -.10754482E+04  d E =-.107545E+04
   7 F= -.10754506E+04 E0= -.10754506E+04  d E =-.107545E+04
   8 F= -.10754520E+04 E0= -.10754520E+04  d E =-.107545E+04
   1 F= -.10754527E+04 E0= -.10754527E+04  d E =-.130458E-24

       N       E                     dE             d eps       ncg     rms          rms(c)
DAV:   1    -0.107550955456E+04   -0.10755E+04   -0.24434E+00   464   0.325E+00    0.275E+00
DAV:   2    -0.107546950297E+04    0.40052E-01   -0.24994E-01   600   0.157E+00    0.835E-01
DAV:   3    -0.107545397524E+04    0.15528E-01   -0.53416E-02   448   0.630E-01    0.492E-01
DAV:   4    -0.107545259575E+04    0.13795E-02   -0.28326E-02   536   0.406E-01    0.223E-01
DAV:   5    -0.107545276306E+04   -0.16731E-03   -0.63070E-03   520   0.269E-01    0.252E-01
DAV:   6    -0.107545270555E+04    0.57517E-04   -0.75035E-04   424   0.933E-02
   1 F= -.10754527E+04 E0= -.10754527E+04  d E =-.130458E-24

  free  energy   TOTEN  =     -1075.45270555 eV
  energy  without entropy=    -1075.45270555  energy(sigma->0) =    -1075.45270555
```

With the other k-point the same atoms gave this.

```
   1 F= -.10755438E+04 E0= -.10755438E+04  d E =-.851716E-17
```

Among the native defects, the two relaxed states gave these values.

| State | E_defect − E_perfect (eV) | Far atoms' constant (V) | E_corr (eV) | E_f against the pure elements, at E_F = 0 (eV) |
|---|---|---|---|---|
| I vacancy at +1 | 22.302 | 0.243 | −0.140 | 0.78 |
| Li vacancy at −1 | 8.455 | 0.043 | 0.146 | 3.32 |

The pair's cell lies −1075.4527 − (−1105.9636) = 30.511 eV from the perfect one, and its largest force ended at 0.026 eV/Å. The relaxation and the second sampling of k took 12 min of wall time on 16 CPU cores. Far apart the two are cheapest at charges +1 and −1, where they cost (22.302) + (−0.140) + (8.455) + (0.146) = 30.764 eV, counting each one's difference and its correction. Two such point charges attract by 0.274 eV among their images and by 0.277 eV alone, so −0.004 eV is added to the pair's cell. Their binding energy is 30.764 − (30.507) = 0.26 ± 0.08 eV, where a positive value means that they attract. The error bar covers the k-points, the corrections and the three relaxations, and leaves out strain between images and the functional. With the removed atoms returned to their reservoirs, the pair costs 1.25 eV when fixed by the rival phases.

## The Li-on-Pd antisite with the Pd-on-Li antisite

The two sites are 4.53 Å apart in the perfect crystal. VASP printed this energy after each step of the relaxation, in eV, and then these last iterations.

```
   1 F= -.11029254E+04 E0= -.11029221E+04  d E =-.663520E-02
   1 F= -.11033640E+04 E0= -.11033572E+04  d E =-.110336E+04
   2 F= -.11036316E+04 E0= -.11036287E+04  d E =-.110363E+04
   3 F= -.11037979E+04 E0= -.11037965E+04  d E =-.110380E+04
   4 F= -.11038685E+04 E0= -.11038673E+04  d E =-.110387E+04
   5 F= -.11039056E+04 E0= -.11039048E+04  d E =-.110391E+04
   6 F= -.11039325E+04 E0= -.11039322E+04  d E =-.110393E+04
   7 F= -.11039497E+04 E0= -.11039495E+04  d E =-.110395E+04
   8 F= -.11039719E+04 E0= -.11039718E+04  d E =-.110397E+04
   9 F= -.11039865E+04 E0= -.11039865E+04  d E =-.110399E+04
  10 F= -.11040133E+04 E0= -.11040133E+04  d E =-.110401E+04
  11 F= -.11040451E+04 E0= -.11040451E+04  d E =-.110405E+04
  12 F= -.11040674E+04 E0= -.11040674E+04  d E =-.110407E+04
  13 F= -.11040822E+04 E0= -.11040822E+04  d E =-.110408E+04
  14 F= -.11040938E+04 E0= -.11040938E+04  d E =-.110409E+04
  15 F= -.11040946E+04 E0= -.11040946E+04  d E =-.110409E+04
  16 F= -.11041066E+04 E0= -.11041066E+04  d E =-.110411E+04
  17 F= -.11041103E+04 E0= -.11041103E+04  d E =-.110411E+04
  18 F= -.11041137E+04 E0= -.11041137E+04  d E =-.110411E+04
   1 F= -.11041145E+04 E0= -.11041145E+04  d E =-.195418E-17

       N       E                     dE             d eps       ncg     rms          rms(c)
...
DAV:   3    -0.110411657869E+04    0.41013E-01   -0.16336E-01   488   0.934E-01    0.999E-01
DAV:   4    -0.110411307039E+04    0.35083E-02   -0.94506E-02   592   0.690E-01    0.378E-01
DAV:   5    -0.110411491481E+04   -0.18444E-02   -0.22948E-02   456   0.437E-01    0.551E-01
DAV:   6    -0.110411468715E+04    0.22767E-03   -0.23276E-03   608   0.174E-01    0.436E-01
DAV:   7    -0.110411453169E+04    0.15546E-03   -0.73497E-04   408   0.739E-02    0.194E-01
DAV:   8    -0.110411452430E+04    0.73905E-05   -0.69758E-04   424   0.835E-02
   1 F= -.11041145E+04 E0= -.11041145E+04  d E =-.195418E-17

  free  energy   TOTEN  =     -1104.11452430 eV
  energy  without entropy=    -1104.11452430  energy(sigma->0) =    -1104.11452430
```

With the other k-point the same atoms gave this.

```
   1 F= -.11042765E+04 E0= -.11042765E+04  d E =-.667103E-17
```

Among the native defects, the two relaxed states gave these values.

| State | E_defect − E_perfect (eV) | Far atoms' constant (V) | E_corr (eV) | E_f against the pure elements, at E_F = 0 (eV) |
|---|---|---|---|---|
| Li-on-Pd antisite at 0 | 19.165 | 0.000 | 0.000 | −1.21 |
| Pd-on-Li antisite at 0 | −17.396 | 0.000 | 0.000 | 2.97 |

The pair's cell lies −1104.1145 − (−1105.9636) = 1.849 eV from the perfect one, and its largest force ended at 0.038 eV/Å. The relaxation and the second sampling of k took 33 min of wall time on 16 CPU cores. Far apart the two are cheapest at charges 0 and 0, where they cost (19.165) + (0.000) + (−17.396) + (0.000) = 1.769 eV, counting each one's difference and its correction. Their binding energy is 1.769 − (1.849) = −0.08 ± 0.06 eV, where a positive value means that they attract. The error bar covers the k-points, the corrections and the three relaxations, and leaves out strain between images and the functional. An exchange adds and removes nothing, so the pair costs 1.85 eV under any conditions.

At the undoped crystal's Fermi level at 600 K a lone defect can take another charge. In their lowest charges there, the two cost 1.21 eV when fixed by the rival phases, so against those the neutral pair is bound by −0.64 eV. A charged pair wasn't tried, and could bind more.

## The Ga vacancy with the I vacancy

The two sites are 2.63 Å apart in the perfect crystal. VASP printed this energy after each step of the relaxation, in eV, and then these last iterations.

```
   1 F= -.10665994E+04 E0= -.10665950E+04  d E =-.889993E-02
   1 F= -.10669380E+04 E0= -.10669376E+04  d E =-.106694E+04
   2 F= -.10671105E+04 E0= -.10671103E+04  d E =-.106711E+04
   3 F= -.10671740E+04 E0= -.10671737E+04  d E =-.106717E+04
   4 F= -.10672195E+04 E0= -.10672194E+04  d E =-.106722E+04
   5 F= -.10672468E+04 E0= -.10672468E+04  d E =-.106725E+04
   6 F= -.10672689E+04 E0= -.10672689E+04  d E =-.106727E+04
   7 F= -.10672923E+04 E0= -.10672922E+04  d E =-.106729E+04
   8 F= -.10673032E+04 E0= -.10673032E+04  d E =-.106730E+04
   9 F= -.10673104E+04 E0= -.10673104E+04  d E =-.106731E+04
  10 F= -.10673130E+04 E0= -.10673130E+04  d E =-.106731E+04
  11 F= -.10673149E+04 E0= -.10673149E+04  d E =-.106731E+04
  12 F= -.10673156E+04 E0= -.10673155E+04  d E =-.106732E+04
  13 F= -.10673163E+04 E0= -.10673163E+04  d E =-.106732E+04
   1 F= -.10673167E+04 E0= -.10673167E+04  d E =-.127639E-04

       N       E                     dE             d eps       ncg     rms          rms(c)
...
DAV:   3    -0.106733028714E+04    0.14196E+00   -0.15240E+00   452   0.276E+00    0.196E+00
DAV:   4    -0.106731519475E+04    0.15092E-01   -0.24943E-01   456   0.105E+00    0.509E-01
DAV:   5    -0.106731674104E+04   -0.15463E-02   -0.25645E-02   488   0.496E-01    0.303E-01
DAV:   6    -0.106731669372E+04    0.47326E-04   -0.88829E-03   552   0.266E-01    0.164E-01
DAV:   7    -0.106731668104E+04    0.12677E-04   -0.17032E-03   456   0.142E-01    0.118E-01
DAV:   8    -0.106731666726E+04    0.13784E-04   -0.32311E-04   256   0.731E-02
   1 F= -.10673167E+04 E0= -.10673167E+04  d E =-.127639E-04

  free  energy   TOTEN  =     -1067.31666726 eV
  energy  without entropy=    -1067.31665449  energy(sigma->0) =    -1067.31666087
```

With the other k-point the same atoms gave this.

```
   1 F= -.10673608E+04 E0= -.10673605E+04  d E =-.633143E-03
```

Among the native defects, the two relaxed states gave these values.

| State | E_defect − E_perfect (eV) | Far atoms' constant (V) | E_corr (eV) | E_f against the pure elements, at E_F = 0 (eV) |
|---|---|---|---|---|
| Ga vacancy at −1 | 17.349 | 0.179 | 0.282 | 3.64 |
| I vacancy at +1 | 22.302 | 0.243 | −0.140 | 0.78 |

The pair's cell lies −1067.3167 − (−1105.9636) = 38.647 eV from the perfect one, and its largest force ended at 0.016 eV/Å. The relaxation and the second sampling of k took 17 min of wall time on 16 CPU cores. Far apart the two are cheapest at charges −1 and +1, where they cost (17.349) + (0.282) + (22.302) + (−0.140) = 39.794 eV, counting each one's difference and its correction. Two such point charges attract by 0.309 eV among their images and by 0.313 eV alone, so −0.004 eV is added to the pair's cell. Their binding energy is 39.794 − (38.643) = 1.15 ± 0.14 eV, where a positive value means that they attract. The error bar covers the k-points, the corrections and the three relaxations, and leaves out strain between images and the functional. With the removed atoms returned to their reservoirs, the pair costs 1.65 eV when fixed by the rival phases.

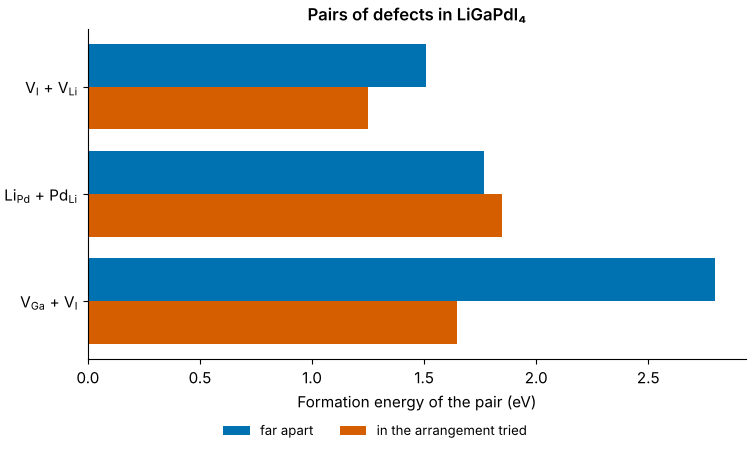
Each neutral pair's formation energy with its two defects far apart, and with the second on the nearest site of its kind to the first one's chosen site, which needn't be the closest pair in the crystal. The difference is their binding energy. A subscript is the site.

One arrangement of each pair was tried: the first defect on its chosen site, and the second on the nearest to that, which needn't be its own best. Another may bind more strongly.
